# Band edges against the vacuum: Y2V4Cu3O16, polymorph S4

The nominal charges in Y2V4Cu3O16 are Y +3, V +5, Cu +2 and O -2.

## Set-up

The slabs are cut from polymorph S4, as DFT relaxed it. Some spins start up and the others down, as in the lowest order that fits the crystal's cell. No other order or filling of the orbitals was tried in the slabs. U is 3.6 eV on Cu, as calculated for this crystal. The crystal's cell and atoms were relaxed without U, and are kept. The slabs are those of the surface energies, with the same indices.

A crystal's levels have no zero of their own, so a slab ties them to the vacuum. A thin slab's own levels are moved by its faces and by confinement, so the crystal's edges are carried into it instead, by the potential at the cores of the atoms in its middle. The ionisation energy runs from the valence top to the vacuum, and the electron affinity from the conduction bottom. Both depend on the face, through its dipole.

## The crystal

In r²SCAN+rVV10+U on a 5×4×3 mesh, VASP printed the potential at each atom's core, and the levels at the k-points of the two edges:

```
 average (electrostatic) potential at core
       1-119.5591       2-119.7654       3-119.3239       4-119.4908       5-119.5103
       6-119.6235       7-119.5859       8-119.7391       9-119.3163      10-119.3124
      11-119.6978      12-119.4993      13-119.3431      14-119.4895      15-119.3385
      16-119.6299      17-103.3949      18-103.5015      19-103.3770      20-103.5324
      21 -98.4631      22 -98.4068      23 -98.4513      24 -38.8949      25 -38.9830

 spin component 2
 k-point    27 :       0.0000   -0.2500    0.3333
  band No.  band energies     occupation 
    111       2.8020      1.00000
    112       2.8829      1.00000
    113       3.3989      1.00000
    114       5.5942      0.00000
    115       5.7514      0.00000
    116       6.2518      0.00000

 spin component 2
 k-point    10 :       0.2000    0.5000    0.0000
  band No.  band energies     occupation 
    111       2.7568      1.00000
    112       2.8623      1.00000
    113       3.2743      1.00000
    114       5.5819      0.00000
    115       5.7139      0.00000
    116       6.3464      0.00000
```

The highest filled level is 3.399 eV and the lowest empty one 5.582, on the crystal's own zero. The gap on this mesh is 2.183 eV.

## The (010) face

The slab has 75 atoms in 3 repeats of the crystal, and as cut is 17.3 Å thick. No thicker one was run in DFT.

This is VASP's electrostatic energy of an electron, averaged over planes, on the slab's own zero. Each pair is a height above the slab's middle in Å and the energy in eV.

```
−15.78 6.261; −15.28 6.261; −14.78 6.261; −14.28 6.261; −13.78 6.261; −13.28 6.261; −12.78 6.261; −12.28 6.261; −11.78 6.261; −11.28 6.261; −10.78 6.257; −10.28 6.236; −9.78 6.112; −9.28 5.349; −8.78 1.179; −8.28 −5.174; −7.78 −5.208; −7.28 −5.777; −6.78 −4.409; −6.28 −3.455; −5.78 −3.229; −5.28 −5.312; −4.78 −3.786; −4.28 −4.335; −3.78 −4.004; −3.28 −2.267; −2.78 −3.136; −2.28 −4.624; −1.78 −6.930; −1.28 −5.486; −0.78 −6.122; −0.28 −5.072; 0.22 −4.263; 0.72 −6.326; 1.22 −4.517; 1.72 −6.141; 2.22 −4.655; 2.72 −2.982; 3.22 −2.654; 3.72 −6.947; 4.22 −6.021; 4.72 −6.031; 5.22 −6.243; 5.72 −4.309; 6.22 −4.230; 6.72 −6.341; 7.22 −6.640; 7.72 −7.384; 8.22 −4.189; 8.72 1.307; 9.22 4.580; 9.72 5.110; 10.22 5.196; 10.72 5.211; 11.22 5.213; 11.72 5.213; 12.22 5.213; 12.72 5.214; 13.22 5.214; 13.72 5.214; 14.22 5.214; 14.72 5.214; 15.22 5.214; 15.72 5.214
```

The vacuum level, read 1.5 Å from the cell's edge, is 6.261 eV below the slab and 5.214 above it. It changes by 0.000 eV over the next 0.7 Å inward.

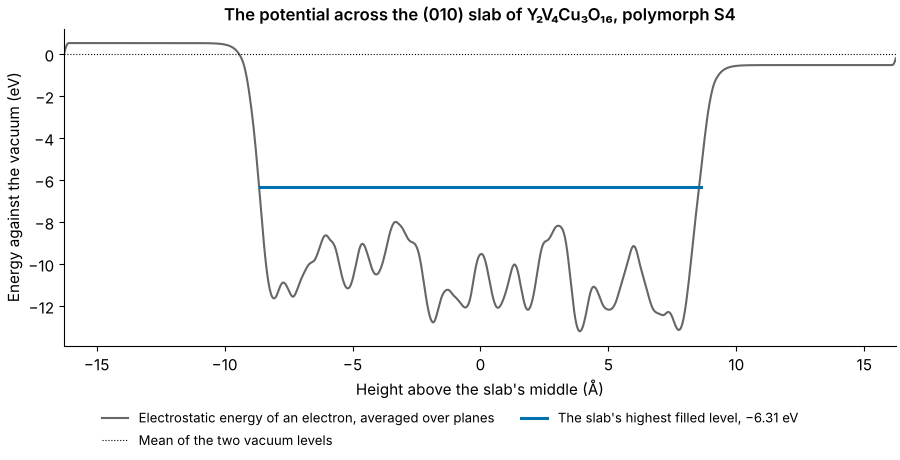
The potential across the (010) slab in r²SCAN+rVV10+U, with the slab's own highest filled level. The step at the cell's edge is the dipole correction.

VASP printed the potential at each atom's core, and the levels at the k-points of the slab's highest filled one and its lowest empty one:

```
 average (electrostatic) potential at core
       1-123.8264       2-123.5910       3-123.6014       4-123.2165       5-123.6118
       6-123.4365       7-124.0513       8-123.6063       9-123.9183      10-123.5111
      11-123.6948      12-123.8544      13-124.4390      14-124.6766      15-123.8621
      16-124.2834      17-124.4587      18-124.2452      19-124.7093      20-124.6141
      21-124.6319      22-124.4552      23-124.8188      24-124.4907      25-124.3896
      26-124.7998      27-124.5321      28-124.6769      29-124.6281      30-124.8194
      31-124.4153      32-124.8988      33-124.7349      34-124.7314      35-124.9207
      36-124.7845      37-124.7522      38-124.6320      39-124.9212      40-124.6840
      41-124.7292      42-124.9233      43-124.4328      44-124.7203      45-124.4205
      46-124.8641      47-124.5744      48-124.7577      49-107.9222      50-107.5351
      51-108.3626      52-107.9252      53-108.3999      54-108.6028      55-108.5773
      56-108.5519      57-108.8036      58-108.8137      59-108.7831      60-108.8267
      61-102.7943      62-102.5128      63-103.5264      64-103.3907      65-103.5158
      66-103.8149      67-103.8147      68-103.5004      69-103.9475      70 -43.3078
      71 -43.6831      72 -44.1438      73 -44.1006      74 -44.3081      75 -44.3993

 spin component 1
 k-point     4 :       0.0000    0.5000    0.0000
  band No.  band energies     occupation 
    339      -1.4770      1.00000
    340      -1.2415      1.00000
    341      -0.5690      1.00000
    342      -0.2630      0.00000
    343       0.4262      0.00000
    344       0.6999      0.00000

 spin component 1
 k-point     3 :       0.5000    0.0000    0.0000
  band No.  band energies     occupation 
    339      -1.5500      1.00000
    340      -1.4875      1.00000
    341      -0.7234      1.00000
    342      -0.2910      0.00000
    343       0.4939      0.00000
    344       0.7268      0.00000
```

The potential at each atom's core, in eV, is compared with that at the same site of the crystal. The atoms marked as inner give the shift between the two zeros, and the others show how far the face's influence reaches.

| Atom | Height (Å) | In the slab | In the crystal | Shift | Inner |
| --- | --- | --- | --- | --- | --- |
| O 1 | −8.70 | −123.826 | −119.586 | −4.241 |  |
| O 2 | −8.36 | −123.591 | −119.491 | −4.100 |  |
| O 3 | −8.25 | −123.601 | −119.499 | −4.102 |  |
| Cu 61 | −8.15 | −102.794 | −98.451 | −4.343 |  |
| O 4 | −8.05 | −123.216 | −119.338 | −3.878 |  |
| V 49 | −7.58 | −107.922 | −103.532 | −4.390 |  |
| Y 70 | −7.28 | −43.308 | −38.983 | −4.325 |  |
| V 50 | −7.22 | −107.535 | −103.395 | −4.140 |  |
| O 5 | −7.19 | −123.612 | −119.698 | −3.914 |  |
| O 8 | −6.60 | −123.606 | −119.316 | −4.290 |  |
| O 6 | −6.58 | −123.436 | −119.490 | −3.947 |  |
| O 7 | −6.19 | −124.051 | −119.765 | −4.286 |  |
| Cu 62 | −6.07 | −102.513 | −98.407 | −4.106 |  |
| O 10 | −5.79 | −123.511 | −119.624 | −3.888 |  |
| O 9 | −5.56 | −123.918 | −119.324 | −4.594 |  |
| O 12 | −5.17 | −123.854 | −119.510 | −4.344 |  |
| O 11 | −5.16 | −123.695 | −119.343 | −4.352 |  |
| V 51 | −5.02 | −108.363 | −103.501 | −4.861 |  |
| Y 71 | −4.66 | −43.683 | −38.895 | −4.788 |  |
| V 52 | −4.22 | −107.925 | −103.377 | −4.548 |  |
| O 14 | −4.15 | −124.677 | −119.739 | −4.938 |  |
| O 13 | −3.89 | −124.439 | −119.559 | −4.880 |  |
| O 15 | −3.52 | −123.862 | −119.312 | −4.550 |  |
| Cu 63 | −3.31 | −103.526 | −98.463 | −5.063 |  |
| O 16 | −2.99 | −124.283 | −119.630 | −4.653 | yes |
| O 17 | −2.82 | −124.459 | −119.586 | −4.873 | yes |
| O 18 | −2.52 | −124.245 | −119.491 | −4.754 | yes |
| Cu 64 | −2.15 | −103.391 | −98.451 | −4.939 | yes |
| O 19 | −2.01 | −124.709 | −119.499 | −5.210 | yes |
| O 20 | −1.79 | −124.614 | −119.338 | −5.276 | yes |
| V 53 | −1.78 | −108.400 | −103.532 | −4.868 | yes |
| Y 72 | −1.35 | −44.144 | −38.983 | −5.161 | yes |
| O 21 | −1.11 | −124.632 | −119.698 | −4.934 | yes |
| V 54 | −0.94 | −108.603 | −103.395 | −5.208 | yes |
| O 22 | −0.68 | −124.455 | −119.490 | −4.966 | yes |
| O 23 | −0.41 | −124.819 | −119.765 | −5.053 | yes |
| O 24 | −0.34 | −124.491 | −119.316 | −5.174 | yes |
| Cu 65 | −0.13 | −103.516 | −98.407 | −5.109 | yes |
| O 25 | 0.33 | −124.390 | −119.324 | −5.066 | yes |
| O 26 | 0.34 | −124.800 | −119.624 | −5.176 | yes |
| O 27 | 0.70 | −124.532 | −119.343 | −5.189 | yes |
| O 28 | 0.88 | −124.677 | −119.510 | −5.167 | yes |
| V 55 | 0.92 | −108.577 | −103.501 | −5.076 | yes |
| Y 73 | 1.31 | −44.101 | −38.895 | −5.206 | yes |
| V 56 | 1.71 | −108.552 | −103.377 | −5.175 | yes |
| O 29 | 1.88 | −124.628 | −119.559 | −5.069 | yes |
| O 30 | 1.89 | −124.819 | −119.739 | −5.080 | yes |
| Cu 66 | 2.31 | −103.815 | −98.463 | −5.352 | yes |
| O 31 | 2.48 | −124.415 | −119.312 | −5.103 | yes |
| O 32 | 2.82 | −124.899 | −119.630 | −5.269 | yes |
| O 33 | 2.99 | −124.735 | −119.586 | −5.149 | yes |
| O 34 | 3.41 | −124.731 | −119.491 | −5.241 |  |
| Cu 67 | 3.77 | −103.815 | −98.451 | −5.363 |  |
| O 36 | 3.77 | −124.784 | −119.338 | −5.446 |  |
| O 35 | 3.87 | −124.921 | −119.499 | −5.421 |  |
| V 57 | 4.11 | −108.804 | −103.532 | −5.271 |  |
| Y 74 | 4.53 | −44.308 | −38.983 | −5.325 |  |
| V 58 | 4.81 | −108.814 | −103.395 | −5.419 |  |
| O 37 | 4.88 | −124.752 | −119.698 | −5.054 |  |
| O 38 | 5.11 | −124.632 | −119.490 | −5.142 |  |
| O 40 | 5.49 | −124.684 | −119.316 | −5.368 |  |
| O 39 | 5.50 | −124.921 | −119.765 | −5.156 |  |
| Cu 68 | 5.81 | −103.500 | −98.407 | −5.094 |  |
| O 42 | 6.02 | −124.923 | −119.624 | −5.300 |  |
| O 41 | 6.45 | −124.729 | −119.324 | −5.405 |  |
| O 43 | 6.51 | −124.433 | −119.343 | −5.090 |  |
| V 59 | 6.96 | −108.783 | −103.501 | −5.282 |  |
| O 44 | 6.98 | −124.720 | −119.510 | −5.210 |  |
| Y 75 | 7.16 | −44.399 | −38.895 | −5.504 |  |
| V 60 | 7.48 | −108.827 | −103.377 | −5.450 |  |
| O 45 | 7.84 | −124.421 | −119.559 | −4.861 |  |
| Cu 69 | 7.86 | −103.948 | −98.463 | −5.484 |  |
| O 46 | 7.92 | −124.864 | −119.739 | −5.125 |  |
| O 47 | 8.29 | −124.574 | −119.312 | −5.262 |  |
| O 48 | 8.56 | −124.758 | −119.630 | −5.128 |  |

The 27 inner atoms' mean shift is −5.083 eV, with a scatter of 0.127 about a slope that, if it went on, would drop 0.47 eV from the middle to a side.

No band edges are taken from this face, since its two sides differ, and its middle holds a field of about 0.05 V/Å, in a slab 17 Å thick. Its own highest filled level lies 6.83 and 5.78 eV under the vacuum below and above.

## Limits

The faces are clean and in vacuum. Water, adsorbates or another termination add dipoles, which would move these levels. Spin–orbit coupling is left out, and would move an edge that lies on a heavy element. An edge that lies in a shell with a U moves with that U, whose own error isn't in the bar, and multiplets are left out. (010) gives no band edges, since its two sides differ, and its middle holds a field of about 0.05 V/Å, in a slab 17 Å thick.
